# Charges and bonding: Zr5Po4F12, polymorph S2

The nominal charges in Zr5Po4F12 are Zr +4, Po -2 and F -1.

It is one ordered structure, in space group P1.

Bader's analysis divides space at the surfaces across which the electron density has no gradient, so that each nucleus has a basin. The basins were found in the density of all electrons, rebuilt from the projector-augmented waves, with the weights of Yu and Trinkle in critic2. The smooth valence density was then added up in them, since a grid can't resolve the cusps at the nuclei.

The cell has 42 atoms, and these vectors in Å, which fix the axes x, y and z and all fractional coordinates: a₁ = (7.7243, 0.0000, 0.0000); a₂ = (-3.8558, 7.7511, 0.0000); a₃ = (-1.9405, -3.4570, 13.8636). The density is that of r²SCAN+rVV10 in VASP at 600 eV, on a 3×3×2 mesh of k-points, and is tabulated on a grid of 120×128×216 points.

```
       N       E                     dE             d eps       ncg     rms          rms(c)
DAV:   1    -0.909356631243E+03   -0.90936E+03   -0.19059E+01  7448   0.173E+01    0.456E+00
DAV:   2    -0.908650662859E+03    0.70597E+00   -0.22144E+00  8640   0.116E+01    0.187E+00
DAV:   3    -0.908639801759E+03    0.10861E-01   -0.64100E-01  9208   0.300E+00    0.101E+00
DAV:   4    -0.908636919004E+03    0.28828E-02   -0.84063E-02  8560   0.181E+00    0.445E-01
DAV:   5    -0.908636328746E+03    0.59026E-03   -0.21990E-02  8952   0.646E-01    0.127E-01
DAV:   6    -0.908636612281E+03   -0.28354E-03   -0.44010E-03  9184   0.305E-01    0.894E-02
DAV:   7    -0.908636646310E+03   -0.34030E-04   -0.95600E-04  8000   0.160E-01    0.278E-02
DAV:   8    -0.908636662715E+03   -0.16405E-04   -0.18274E-04  5576   0.594E-02    0.105E-02
DAV:   9    -0.908636673678E+03   -0.10963E-04   -0.47835E-05  4200   0.420E-02
   1 F= -.90863667E+03 E0= -.90863667E+03  d E =-.113623E-16
```

This is critic2's table, with the atoms in order of atomic number. Volumes are in bohr³, each of 0.14818 Å³. The last column has the valence electrons in each basin, and the columns cp, ncp and mult, which label the sites, aren't used. Nor are Pop and Lap, the sums of the whole density and its Laplacian, which the cusps spoil.

```
* Integrated atomic properties
# Integrable properties 1 to 4
# Id   cp   ncp   Name  Z   mult     Volume            Pop             Lap          electrons
  1    1    1      F    9   --   9.40558609E+01  9.72522161E+00 -4.82677950E+00  7.73714494E+00
  2    2    2      F    9   --   1.17961880E+02  9.75786966E+00 -4.44288321E+00  7.74933332E+00
  3    3    3      F    9   --   1.09092853E+02  9.79633101E+00 -2.05395116E+00  7.76986103E+00
  4    4    4      F    9   --   1.06990899E+02  9.73332311E+00 -1.20778472E+00  7.73392776E+00
  5    5    5      F    9   --   8.81741086E+01  9.70147067E+00  2.93926566E-01  7.75048793E+00
  6    6    6      F    9   --   9.34214043E+01  9.72495047E+00 -2.65489474E+00  7.74214424E+00
  7    7    7      F    9   --   1.07449967E+02  9.71180917E+00  3.90721545E-01  7.72758183E+00
  8    8    8      F    9   --   8.68248539E+01  9.73848406E+00 -2.91621022E-01  7.77528467E+00
  9    9    9      F    9   --   7.77536540E+01  9.76391895E+00  6.26731887E-01  7.75774883E+00
  10   10   10     F    9   --   8.43089227E+01  9.73912945E+00 -2.12696325E+00  7.75742953E+00
  11   11   11     F    9   --   7.62231400E+01  9.77513488E+00  8.09763683E-01  7.75496728E+00
  12   12   12     F    9   --   8.80945190E+01  9.69800522E+00 -6.44333820E+00  7.75001912E+00
  13   13   13     F    9   --   9.48921889E+01  9.72890685E+00  8.07683333E+00  7.73383449E+00
  14   14   14     F    9   --   8.19095002E+01  9.72391035E+00  6.42594529E+00  7.74357974E+00
  15   15   15     F    9   --   1.09794191E+02  9.80536900E+00  1.12755099E+01  7.77108753E+00
  16   16   16     F    9   --   1.07112076E+02  9.71778444E+00 -2.23915468E-01  7.73447800E+00
  17   17   17     F    9   --   6.96373931E+01  9.82403529E+00  3.79610230E-01  7.78930055E+00
  18   18   18     F    9   --   8.99800424E+01  9.73360963E+00  1.19076162E+00  7.75315116E+00
  19   19   19     F    9   --   1.07294446E+02  9.70033584E+00  5.92578458E-03  7.72772203E+00
  20   20   20     F    9   --   8.09716608E+01  9.72151733E+00  1.73396559E+00  7.77318898E+00
  21   21   21     F    9   --   1.10692895E+02  9.77211101E+00  1.20494660E+01  7.77823220E+00
  22   22   22     F    9   --   8.42032767E+01  9.78509984E+00 -2.12910004E+00  7.75676488E+00
  23   23   23     F    9   --   7.00397399E+01  9.76122993E+00 -2.57764854E-01  7.79050160E+00
  24   24   24     F    9   --   8.38935613E+01  9.79534956E+00  1.52184469E+00  7.73981101E+00
  25   25   25     Zr   40  --   1.08370007E+02  3.67195458E+01 -1.97713232E-01  1.03086014E+01
  26   26   26     Zr   40  --   7.57628176E+01  3.73736221E+01 -6.74613601E+00  9.41975862E+00
  27   27   27     Zr   40  --   6.29253065E+01  3.60031388E+01  2.40699131E+00  9.09808830E+00
  28   28   28     Zr   40  --   7.59565915E+01  3.69250318E+01 -8.45346704E+00  9.36695471E+00
  29   29   29     Zr   40  --   8.92962912E+01  3.62555348E+01  2.03430777E-01  9.83054405E+00
  30   30   30     Zr   40  --   1.08712282E+02  3.91263152E+01 -3.59114946E-01  1.03034078E+01
  31   31   31     Zr   40  --   7.57117411E+01  4.42530612E+01  6.48026677E+00  9.41616398E+00
  32   32   32     Zr   40  --   6.29674881E+01  3.61901442E+01  1.68500656E+00  9.09878494E+00
  33   33   33     Zr   40  --   7.59188207E+01  4.25846115E+01 -9.04278826E+00  9.36427478E+00
  34   34   34     Zr   40  --   9.03706362E+01  3.66882519E+01 -4.69305637E-01  9.83332677E+00
  35   35   35     Po   84  --   2.88625254E+02  8.06072289E+01  2.75332735E+00  1.87686082E+01
  36   36   36     Po   84  --   3.09640911E+02  8.43725739E+01  4.33490711E+01  1.87159928E+01
  37   37   37     Po   84  --   2.99884517E+02  8.75625798E+01 -3.18103635E+00  1.86707672E+01
  38   38   38     Po   84  --   3.74888998E+02  8.16956970E+01  6.95531990E+00  1.88151685E+01
  39   39   39     Po   84  --   2.93899415E+02  8.38090565E+01 -1.03298036E+01  1.87318513E+01
  40   40   40     Po   84  --   3.05269024E+02  1.23852084E+02 -3.75050014E+01  1.86915052E+01
  41   41   41     Po   84  --   3.07587989E+02  8.07519562E+01  3.53966710E+00  1.86998567E+01
  42   42   42     Po   84  --   3.74804548E+02  8.52056372E+01 -9.21072444E+00  1.87687627E+01
------------------------------------------------------------------------------------------------
  Sum                            5.60136567E+03  1.32391098E+03  1.43369761E-11  4.32000001E+02
```

critic2 took 12.2 s, reading the grids included, with 16 threads (AMD EPYC).

The basins hold 432.000 of the cell's 432 valence electrons, and fill 830.04 of its 830.04 Å³. An atom's charge is the valence count that the calculation gives it, less the electrons N in its basin. Its radius is that of a sphere of the basin's volume.

| Site | Atoms | Fractional position | Valence | N | Charge (e) | Volume (Å³) | Radius (Å) |
| --- | --- | --- | --- | --- | --- | --- | --- |
| Zr1 | 1 | 0.971 0.924 0.767 | 12 | 10.309 | +1.691 | 16.06 | 1.57 |
| Zr2 | 1 | 0.781 0.798 0.264 | 12 | 9.420 | +2.580 | 11.23 | 1.39 |
| Zr3 | 1 | 0.537 0.274 0.273 | 12 | 9.098 | +2.902 | 9.32 | 1.31 |
| Zr4 | 1 | 0.748 0.658 0.519 | 12 | 9.367 | +2.633 | 11.26 | 1.39 |
| Zr5 | 1 | 0.304 0.962 0.031 | 12 | 9.831 | +2.169 | 13.23 | 1.47 |
| Zr6 | 1 | 0.459 0.922 0.767 | 12 | 10.303 | +1.697 | 16.11 | 1.57 |
| Zr7 | 1 | 0.274 0.797 0.264 | 12 | 9.416 | +2.584 | 11.22 | 1.39 |
| Zr8 | 1 | 0.997 0.273 0.272 | 12 | 9.099 | +2.901 | 9.33 | 1.31 |
| Zr9 | 1 | 0.294 0.657 0.519 | 12 | 9.364 | +2.636 | 11.25 | 1.39 |
| Zr10 | 1 | 0.797 0.957 0.027 | 12 | 9.833 | +2.167 | 13.39 | 1.47 |
| Po1 | 1 | 0.417 0.668 0.080 | 18 | 18.769 | -0.769 | 42.77 | 2.17 |
| Po2 | 1 | 0.617 0.685 0.842 | 18 | 18.716 | -0.716 | 45.88 | 2.22 |
| Po3 | 1 | 0.377 0.189 0.885 | 18 | 18.671 | -0.671 | 44.44 | 2.20 |
| Po4 | 1 | 0.707 0.988 0.606 | 18 | 18.815 | -0.815 | 55.55 | 2.37 |
| Po5 | 1 | 0.899 0.629 0.088 | 18 | 18.732 | -0.732 | 43.55 | 2.18 |
| Po6 | 1 | 0.117 0.688 0.848 | 18 | 18.692 | -0.692 | 45.24 | 2.21 |
| Po7 | 1 | 0.876 0.186 0.881 | 18 | 18.700 | -0.700 | 45.58 | 2.22 |
| Po8 | 1 | 0.214 0.997 0.612 | 18 | 18.769 | -0.769 | 55.54 | 2.37 |
| F1 | 1 | 0.481 0.254 0.130 | 7 | 7.737 | -0.737 | 13.94 | 1.49 |
| F2 | 1 | 0.473 0.538 0.566 | 7 | 7.749 | -0.749 | 17.48 | 1.61 |
| F3 | 1 | 0.827 0.659 0.658 | 7 | 7.770 | -0.770 | 16.17 | 1.57 |
| F4 | 1 | 0.610 0.412 0.417 | 7 | 7.734 | -0.734 | 15.85 | 1.56 |
| F5 | 1 | 0.844 0.769 0.405 | 7 | 7.750 | -0.750 | 13.07 | 1.46 |
| F6 | 1 | 0.261 0.260 0.275 | 7 | 7.742 | -0.742 | 13.84 | 1.49 |
| F7 | 1 | 0.458 0.079 0.349 | 7 | 7.728 | -0.728 | 15.92 | 1.56 |
| F8 | 1 | 0.098 0.049 0.045 | 7 | 7.775 | -0.775 | 12.87 | 1.45 |
| F9 | 1 | 0.495 0.651 0.430 | 7 | 7.758 | -0.758 | 11.52 | 1.40 |
| F10 | 1 | 0.597 0.533 0.260 | 7 | 7.757 | -0.757 | 12.49 | 1.44 |
| F11 | 1 | 0.683 0.127 0.231 | 7 | 7.755 | -0.755 | 11.30 | 1.39 |
| F12 | 1 | 0.252 0.769 0.405 | 7 | 7.750 | -0.750 | 13.05 | 1.46 |
| F13 | 1 | 0.964 0.254 0.129 | 7 | 7.734 | -0.734 | 14.06 | 1.50 |
| F14 | 1 | 0.561 0.841 0.309 | 7 | 7.744 | -0.744 | 12.14 | 1.43 |
| F15 | 1 | 0.286 0.658 0.658 | 7 | 7.771 | -0.771 | 16.27 | 1.57 |
| F16 | 1 | 0.135 0.411 0.416 | 7 | 7.734 | -0.734 | 15.87 | 1.56 |
| F17 | 1 | 0.313 0.998 0.185 | 7 | 7.789 | -0.789 | 10.32 | 1.35 |
| F18 | 1 | 0.852 0.428 0.302 | 7 | 7.753 | -0.753 | 13.33 | 1.47 |
| F19 | 1 | 0.921 0.078 0.348 | 7 | 7.728 | -0.728 | 15.90 | 1.56 |
| F20 | 1 | 0.604 0.058 0.039 | 7 | 7.773 | -0.773 | 12.00 | 1.42 |
| F21 | 1 | 0.981 0.582 0.508 | 7 | 7.778 | -0.778 | 16.40 | 1.58 |
| F22 | 1 | 0.191 0.534 0.260 | 7 | 7.757 | -0.757 | 12.48 | 1.44 |
| F23 | 1 | 0.900 0.997 0.183 | 7 | 7.790 | -0.790 | 10.38 | 1.35 |
| F24 | 1 | 0.083 0.890 0.302 | 7 | 7.740 | -0.740 | 12.43 | 1.44 |

For an error bar the charges were found again in r²SCAN with lighter settings: 500 eV, a 2×2×1 mesh, a grid of 96×108×180 points and no rVV10.

```
* Integrated atomic properties
# Integrable properties 1 to 4
# Id   cp   ncp   Name  Z   mult     Volume            Pop             Lap          electrons
  1    1    1      F    9   --   9.39574056E+01  9.71907687E+00 -1.37028096E+00  7.73799448E+00
  2    2    2      F    9   --   1.18432293E+02  9.75091837E+00 -4.30873804E-01  7.75120344E+00
  3    3    3      F    9   --   1.08589343E+02  9.69745051E+00 -3.69222183E+00  7.76941810E+00
  4    4    4      F    9   --   1.07012339E+02  9.70661709E+00  5.60613694E-01  7.73563098E+00
  5    5    5      F    9   --   8.83461457E+01  1.01683370E+01 -9.22036426E-01  7.75238406E+00
  6    6    6      F    9   --   9.31612922E+01  9.72782015E+00  1.16323650E+00  7.74056806E+00
  7    7    7      F    9   --   1.07886896E+02  9.71781086E+00  2.15103792E-03  7.72970908E+00
  8    8    8      F    9   --   8.72010501E+01  9.82712813E+00  3.82650963E+00  7.77459350E+00
  9    9    9      F    9   --   7.80186521E+01  9.65583337E+00 -9.53276632E-01  7.75949791E+00
  10   10   10     F    9   --   8.43847845E+01  9.68773278E+00  2.25925139E+00  7.75850993E+00
  11   11   11     F    9   --   7.64613567E+01  9.66830360E+00  1.41069482E+00  7.75644667E+00
  12   12   12     F    9   --   8.81545083E+01  1.00099336E+01  1.84786871E+00  7.75130095E+00
  13   13   13     F    9   --   9.50355393E+01  9.68162393E+00 -1.29338336E+01  7.73527022E+00
  14   14   14     F    9   --   8.18784283E+01  9.82508695E+00  3.54496683E+00  7.74323652E+00
  15   15   15     F    9   --   1.09668809E+02  9.66935330E+00  9.18139227E-01  7.76968973E+00
  16   16   16     F    9   --   1.07966234E+02  9.72822830E+00  9.17505945E-01  7.73655886E+00
  17   17   17     F    9   --   6.96401766E+01  9.80119878E+00  2.54912757E-01  7.79110626E+00
  18   18   18     F    9   --   8.98409293E+01  9.68601896E+00  1.89160173E+00  7.75414439E+00
  19   19   19     F    9   --   1.06942674E+02  9.65740506E+00  6.88088575E-02  7.72904624E+00
  20   20   20     F    9   --   8.08493945E+01  9.85083539E+00  2.46593086E+00  7.77192986E+00
  21   21   21     F    9   --   1.10388933E+02  9.72071047E+00  1.22365106E+00  7.77877260E+00
  22   22   22     F    9   --   8.42982004E+01  9.68222400E+00  1.51211034E+00  7.75804211E+00
  23   23   23     F    9   --   7.01027375E+01  9.75560387E+00  6.14142732E-01  7.79296982E+00
  24   24   24     F    9   --   8.33700714E+01  9.73148230E+00  2.22281658E+00  7.73887747E+00
  25   25   25     Zr   40  --   1.08612295E+02  3.75451650E+01  9.01177316E-01  1.03160404E+01
  26   26   26     Zr   40  --   7.59135903E+01  3.59368960E+01 -3.72175791E+00  9.41944202E+00
  27   27   27     Zr   40  --   6.29250877E+01  3.55811031E+01 -3.02121538E+00  9.09315714E+00
  28   28   28     Zr   40  --   7.60925059E+01  3.58102864E+01 -3.26678326E-02  9.36965605E+00
  29   29   29     Zr   40  --   8.97730655E+01  3.61954401E+01 -5.98564750E+00  9.83784681E+00
  30   30   30     Zr   40  --   1.08941063E+02  3.69210301E+01 -2.88822916E-01  1.03103013E+01
  31   31   31     Zr   40  --   7.59021553E+01  3.58017380E+01 -5.74522629E+00  9.41700167E+00
  32   32   32     Zr   40  --   6.30089197E+01  3.57112928E+01 -1.28431019E+00  9.09367651E+00
  33   33   33     Zr   40  --   7.62056906E+01  3.58523105E+01  4.08689076E-01  9.36724657E+00
  34   34   34     Zr   40  --   9.08143939E+01  3.62839453E+01  7.06265859E-01  9.84014290E+00
  35   35   35     Po   84  --   2.88277212E+02  8.33396708E+01 -7.77931332E+00  1.87653452E+01
  36   36   36     Po   84  --   3.09280499E+02  7.83753264E+01  3.96636919E-01  1.87104132E+01
  37   37   37     Po   84  --   2.99404551E+02  8.03850967E+01  1.81244676E+00  1.86633307E+01
  38   38   38     Po   84  --   3.72144989E+02  8.64315357E+01 -6.71733417E+00  1.88080713E+01
  39   39   39     Po   84  --   2.93426882E+02  8.43153313E+01  1.66151283E+01  1.87278688E+01
  40   40   40     Po   84  --   3.04416474E+02  7.83643330E+01  1.19754224E+00  1.86847588E+01
  41   41   41     Po   84  --   3.06952649E+02  8.18889047E+01 -2.82957269E+00  1.86916102E+01
  42   42   42     Po   84  --   3.72974341E+02  8.16238597E+01  9.47577284E+00  1.87645942E+01
  43    --   --    ??   --  --   3.16058077E-01  8.03300730E-04 -1.29509761E-01  8.03225199E-04
  44    --   --    ??   --  --   1.07644220E+00  5.34437652E-04 -1.44239460E-01  5.29776633E-04
  45    --   --    ??   --  --   1.53272147E+00  5.95782368E-04 -1.37854336E-01  5.89648208E-04
  46    --   --    ??   --  --   2.17088917E-01  9.77866199E-05 -1.11304344E-02  9.76380013E-05
  47    --   --    ??   --  --   1.19960358E+00  4.15265070E-04 -4.92649674E-02  4.10638340E-04
  48    --   --    ??   --  --   3.69198613E-01  1.60512940E-04 -3.81815541E-02  1.59597662E-04
------------------------------------------------------------------------------------------------
  Sum                            5.60136567E+03  1.25049261E+03 -8.80229223E-12  4.31999995E+02
```

critic2 took 6.9 s, reading the grids included, with 16 threads (AMD EPYC).

Then they were found with those settings in the hybrid HSE06.

```
       N       E                     dE             d eps       ncg     rms          rms(c)
DAV:   1    -0.345622672264E+03   -0.34562E+03   -0.15468E+01  2868   0.129E+01    0.340E+00
DAV:   2    -0.345809088506E+03   -0.18642E+00   -0.10944E+00  3680   0.543E+00    0.284E+00
DAV:   3    -0.345818901590E+03   -0.98131E-02   -0.91612E-02  3528   0.180E+00    0.226E+00
DAV:   4    -0.345832032371E+03   -0.13131E-01   -0.35548E-02  2620   0.772E-01    0.178E+00
DAV:   5    -0.345842942557E+03   -0.10910E-01   -0.15085E-02  2760   0.439E-01    0.140E+00
DAV:   6    -0.345851546982E+03   -0.86044E-02   -0.49078E-03  1672   0.318E-01    0.110E+00
DAV:   7    -0.345857236340E+03   -0.56894E-02   -0.39075E-03  1608   0.269E-01    0.870E-01
DAV:   8    -0.345861850952E+03   -0.46146E-02   -0.31698E-03  1488   0.274E-01    0.690E-01
DAV:   9    -0.345864159357E+03   -0.23084E-02   -0.18878E-03  1436   0.247E-01    0.543E-01
DAV:  10    -0.345865548141E+03   -0.13888E-02   -0.13127E-03  1360   0.235E-01    0.422E-01
DAV:  11    -0.345866301574E+03   -0.75343E-03   -0.90036E-04  1296   0.214E-01    0.321E-01
DAV:  12    -0.345866820569E+03   -0.51899E-03   -0.11114E-03  1308   0.206E-01    0.254E-01
DAV:  13    -0.345867190418E+03   -0.36985E-03   -0.65765E-04  1264   0.184E-01    0.194E-01
DAV:  14    -0.345867492038E+03   -0.30162E-03   -0.97851E-04  1272   0.173E-01
   1 F= -.34586749E+03 E0= -.34586749E+03  d E =-.481997E-35
```

```
* Integrated atomic properties
# Integrable properties 1 to 4
# Id   cp   ncp   Name  Z   mult     Volume            Pop             Lap          electrons
  1    1    1      F    9   --   9.41661980E+01  9.73412663E+00 -2.13241299E+00  7.75299435E+00
  2    2    2      F    9   --   1.18663803E+02  9.76542120E+00 -3.93412866E-01  7.76571835E+00
  3    3    3      F    9   --   1.08948479E+02  9.71431924E+00 -2.81843273E+00  7.78599176E+00
  4    4    4      F    9   --   1.07237984E+02  9.71946461E+00  6.85225944E-01  7.74870683E+00
  5    5    5      F    9   --   8.84085872E+01  1.01814309E+01 -8.95202605E-01  7.76549037E+00
  6    6    6      F    9   --   9.33069609E+01  9.73931513E+00  5.47259543E-01  7.75227902E+00
  7    7    7      F    9   --   1.08125669E+02  9.73189232E+00  2.89111714E-03  7.74393933E+00
  8    8    8      F    9   --   8.72232800E+01  9.84266093E+00  3.79117835E+00  7.78972878E+00
  9    9    9      F    9   --   7.81360435E+01  9.67054686E+00 -1.03686838E+00  7.77397988E+00
  10   10   10     F    9   --   8.44552157E+01  9.70088012E+00  2.19335602E+00  7.77154865E+00
  11   11   11     F    9   --   7.64917530E+01  9.68000983E+00  1.57455981E+00  7.76813933E+00
  12   12   12     F    9   --   8.82148450E+01  1.00230975E+01  1.81998301E+00  7.76441615E+00
  13   13   13     F    9   --   9.52505678E+01  9.69701104E+00 -1.23034735E+01  7.75059296E+00
  14   14   14     F    9   --   8.20069006E+01  9.84069228E+00  3.92092723E+00  7.75869102E+00
  15   15   15     F    9   --   1.10017265E+02  9.68611222E+00  9.69281785E-01  7.78614741E+00
  16   16   16     F    9   --   1.08264991E+02  9.74106918E+00  9.31030345E-01  7.74964778E+00
  17   17   17     F    9   --   6.97251515E+01  9.81486701E+00  2.90372512E-01  7.80458263E+00
  18   18   18     F    9   --   9.00185215E+01  9.69875843E+00  1.47636886E+00  7.76704285E+00
  19   19   19     F    9   --   1.07206115E+02  9.67154329E+00  3.06484360E-02  7.74330808E+00
  20   20   20     F    9   --   8.08817358E+01  9.86776147E+00  2.63431949E+00  7.78845493E+00
  21   21   21     F    9   --   1.10519980E+02  9.73491440E+00  1.63261019E+00  7.79294124E+00
  22   22   22     F    9   --   8.43681955E+01  9.69535249E+00  1.45283482E+00  7.77105135E+00
  23   23   23     F    9   --   7.01771321E+01  9.76922866E+00  6.77025871E-01  7.80637790E+00
  24   24   24     F    9   --   8.34900830E+01  9.74660355E+00  2.48729427E+00  7.75380483E+00
  25   25   25     Zr   40  --   1.08332804E+02  3.75115957E+01  8.71992338E-01  1.02823932E+01
  26   26   26     Zr   40  --   7.53030477E+01  3.58860555E+01 -4.09066212E+00  9.36875249E+00
  27   27   27     Zr   40  --   6.22845891E+01  3.55277883E+01 -2.78228676E+00  9.04019072E+00
  28   28   28     Zr   40  --   7.52754143E+01  3.57555962E+01 -3.57470366E-01  9.31516929E+00
  29   29   29     Zr   40  --   8.93096986E+01  3.61486299E+01 -5.88707339E+00  9.79135205E+00
  30   30   30     Zr   40  --   1.08663928E+02  3.68870990E+01 -3.72065846E-01  1.02764136E+01
  31   31   31     Zr   40  --   7.52872563E+01  3.57504478E+01 -6.03465734E+00  9.36597866E+00
  32   32   32     Zr   40  --   6.23658572E+01  3.56580805E+01 -4.56307123E-01  9.04074060E+00
  33   33   33     Zr   40  --   7.53907899E+01  3.57975562E+01  4.67106421E-01  9.31270984E+00
  34   34   34     Zr   40  --   9.03527599E+01  3.62370559E+01  9.08773554E-01  9.79356015E+00
  35   35   35     Po   84  --   2.88665810E+02  8.33594581E+01 -6.45921276E+00  1.87849948E+01
  36   36   36     Po   84  --   3.09255921E+02  7.83913419E+01  2.41905658E-01  1.87259666E+01
  37   37   37     Po   84  --   2.99560088E+02  8.04016642E+01  1.78068959E+00  1.86793834E+01
  38   38   38     Po   84  --   3.72684814E+02  8.64475276E+01 -6.97901504E+00  1.88246752E+01
  39   39   39     Po   84  --   2.93728340E+02  8.43329512E+01  1.48035725E+01  1.87453261E+01
  40   40   40     Po   84  --   3.04359530E+02  7.83806042E+01  1.06742669E+00  1.87006203E+01
  41   41   41     Po   84  --   3.07169177E+02  8.19072795E+01 -2.83152196E+00  1.87094958E+01
  42   42   42     Po   84  --   3.73391026E+02  8.16431449E+01  9.06523826E+00  1.87842566E+01
  43    --   --    ??   --  --   2.99961491E-01  7.31263929E-04 -1.40725259E-01  7.31249789E-04
  44    --   --    ??   --  --   1.08116055E+00  5.02365255E-04 -1.40034227E-01  5.06245340E-04
  45    --   --    ??   --  --   1.56262522E+00  5.73066191E-04 -1.31499310E-01  5.80455094E-04
  46    --   --    ??   --  --   1.69383493E-01  6.96313699E-05  1.03888734E-02  7.05964367E-05
  47    --   --    ??   --  --   1.19843028E+00  3.93557128E-04 -5.34290676E-02  3.98216281E-04
  48    --   --    ??   --  --   3.67801583E-01  1.51483865E-04 -3.84979301E-02  1.53478967E-04
------------------------------------------------------------------------------------------------
  Sum                            5.60136567E+03  1.25049338E+03  4.53607985E-12  4.31999995E+02
```

The error bar is the root of the sum of the squares of the two changes in each element's mean. It covers the settings and the choice between these two functionals, and not the choice of how to divide space.

| Element | First run (e) | Lighter settings (e) | HSE06 (e) | ± |
| --- | --- | --- | --- | --- |
| Zr | +2.396 | +2.394 | +2.441 | 0.048 |
| Po | -0.733 | -0.727 | -0.744 | 0.018 |
| F | -0.754 | -0.755 | -0.769 | 0.014 |

Hirshfeld's rule divides space otherwise. It shares the density at each point among the atoms in proportion to their free, neutral densities, and usually gives smaller charges. Here it was applied to the smooth valence density of the first run.

```
* Integrated atomic properties
# Integrable properties 1 to 4
# Id   cp   ncp   Name  Z   mult     Volume            Pop             Lap          electrons
  1    1    1      F    9   --   6.42275659E+01  9.20401783E+00 -2.24767745E+00  7.21559924E+00
  2    2    2      F    9   --   7.46272469E+01  9.23261681E+00 -2.22097058E+00  7.22397113E+00
  3    3    3      F    9   --   6.77527691E+01  9.23073873E+00 -2.43722346E+00  7.20387704E+00
  4    4    4      F    9   --   6.59592108E+01  9.19691466E+00 -2.35791112E+00  7.19713874E+00
  5    5    5      F    9   --   5.93183100E+01  9.14834959E+00 -2.41411593E+00  7.19697815E+00
  6    6    6      F    9   --   5.99378111E+01  9.16505906E+00 -2.46459396E+00  7.18179605E+00
  7    7    7      F    9   --   7.00347928E+01  9.19982085E+00 -2.20907128E+00  7.21533249E+00
  8    8    8      F    9   --   5.77072733E+01  9.14460446E+00 -2.56173112E+00  7.18082929E+00
  9    9    9      F    9   --   5.57560309E+01  9.22557293E+00 -2.34145753E+00  7.21924598E+00
  10   10   10     F    9   --   5.74481749E+01  9.17922847E+00 -2.45042051E+00  7.19713536E+00
  11   11   11     F    9   --   5.26537835E+01  9.20765352E+00 -2.50136835E+00  7.18724751E+00
  12   12   12     F    9   --   5.92849170E+01  9.14500834E+00 -2.41388003E+00  7.19663151E+00
  13   13   13     F    9   --   6.48730764E+01  9.21356438E+00 -2.22026368E+00  7.21812882E+00
  14   14   14     F    9   --   5.66893688E+01  9.16604482E+00 -2.43914317E+00  7.18517442E+00
  15   15   15     F    9   --   6.80450596E+01  9.23887186E+00 -2.43475756E+00  7.20421162E+00
  16   16   16     F    9   --   6.60108540E+01  9.18260625E+00 -2.35149944E+00  7.19893626E+00
  17   17   17     F    9   --   4.89982989E+01  9.20465501E+00 -2.75684840E+00  7.16977354E+00
  18   18   18     F    9   --   5.86463048E+01  9.17212523E+00 -2.41121023E+00  7.19142266E+00
  19   19   19     F    9   --   6.99734018E+01  9.18783729E+00 -2.20676089E+00  7.21496000E+00
  20   20   20     F    9   --   5.53477738E+01  9.12710723E+00 -2.58518410E+00  7.17819570E+00
  21   21   21     F    9   --   6.71049911E+01  9.22522187E+00 -2.32726653E+00  7.23125990E+00
  22   22   22     F    9   --   5.74219911E+01  9.22519348E+00 -2.45635230E+00  7.19645690E+00
  23   23   23     F    9   --   4.91912645E+01  9.14236569E+00 -2.74108304E+00  7.17151348E+00
  24   24   24     F    9   --   5.75340211E+01  9.24213722E+00 -2.42919535E+00  7.18603664E+00
  25   25   25     Zr   40  --   2.01281808E+02  3.82202503E+01  2.39689152E+00  1.17908834E+01
  26   26   26     Zr   40  --   1.75890558E+02  3.93408864E+01  7.31857655E+00  1.13834561E+01
  27   27   27     Zr   40  --   1.85771926E+02  3.81311312E+01  9.10702224E+00  1.12274164E+01
  28   28   28     Zr   40  --   2.20436129E+02  3.89046862E+01  7.28618417E+00  1.13432189E+01
  29   29   29     Zr   40  --   1.76377464E+02  3.80190243E+01  4.99895867E+00  1.15837633E+01
  30   30   30     Zr   40  --   2.01523788E+02  4.06270930E+01  2.40883344E+00  1.17860443E+01
  31   31   31     Zr   40  --   1.75941640E+02  4.62214979E+01  7.33276686E+00  1.13811259E+01
  32   32   32     Zr   40  --   1.85760568E+02  3.83186857E+01  9.10724762E+00  1.12286576E+01
  33   33   33     Zr   40  --   2.20925716E+02  4.45655009E+01  7.29272811E+00  1.13417851E+01
  34   34   34     Zr   40  --   1.78202953E+02  3.84459120E+01  4.95115101E+00  1.15808465E+01
  35   35   35     Po   84  --   2.50431919E+02  7.99205844E+01 -4.61659483E-01  1.80909974E+01
  36   36   36     Po   84  --   2.73791641E+02  8.37102770E+01 -5.77223209E-01  1.80635386E+01
  37   37   37     Po   84  --   2.67739894E+02  8.69513361E+01 -5.45508167E-01  1.80697107E+01
  38   38   38     Po   84  --   3.11440081E+02  8.09265035E+01 -6.59217982E-01  1.80564557E+01
  39   39   39     Po   84  --   2.54250344E+02  8.31624975E+01 -3.88650282E-01  1.80928813E+01
  40   40   40     Po   84  --   2.72115280E+02  1.23204799E+02 -4.95210927E-01  1.80545290E+01
  41   41   41     Po   84  --   2.71258146E+02  8.01227403E+01 -5.78111483E-01  1.80804544E+01
  42   42   42     Po   84  --   3.13681524E+02  8.45102564E+01 -5.14792618E-01  1.80823837E+01
------------------------------------------------------------------------------------------------
  Sum                            5.60136567E+03  1.32391098E+03  1.48220058E-09  4.32000001E+02
```

critic2 took 20.1 s, reading the grids included, with 16 threads (AMD EPYC).

| Element | Valence | Mean N | Hirshfeld charge (e) | Bader charge (e) |
| --- | --- | --- | --- | --- |
| Zr | 12 | 11.465 | +0.535 | +2.396 |
| Po | 18 | 18.074 | -0.074 | -0.733 |
| F | 7 | 7.198 | -0.198 | -0.754 |

The nominal charges are oxidation states that were assumed with the composition, and not calculated, so they need not be this structure's. Against them the mean Bader charges are Zr +2.40 for +4 (60%), Po -0.73 for -2 (37%) and F -0.75 for -1 (75%).

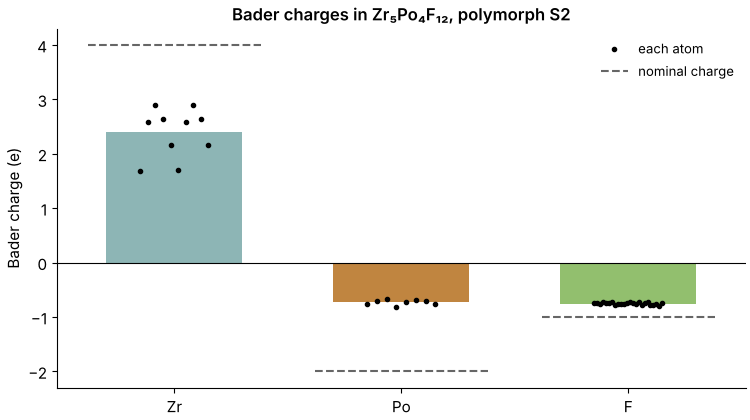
The Bader charge of each atom (dots) and each element's mean (bars), with the assumed nominal charges (dashed).

Neighbours are pairs with no third atom in the sphere that they span, and within 1.2 times either atom's nearest distance, with each distance scaled by the two covalent radii. A contact with under a fifth of the density of the densest one between the same elements is left out, as is one whose line dips twice. Along each pair's straight line the density of all electrons was interpolated, and its least value found. That lies close to the bond critical point of an unbent bond. It is low where closed shells touch, and higher where electrons are shared. Its place divides the distance into two radii.

| Pair | Distance (Å) | In the cell | Least density (e/Å³) | First radius (Å) | Second radius (Å) |
| --- | --- | --- | --- | --- | --- |
| Zr8–F13 | 2.008 | 1 | 0.739 | 1.06 | 0.94 |
| Zr4–F3 | 2.012 | 1 | 0.722 | 1.07 | 0.95 |
| Zr9–F15 | 2.017 | 1 | 0.714 | 1.07 | 0.95 |
| Zr3–F1 | 2.018 | 1 | 0.719 | 1.07 | 0.95 |
| Zr10–F20 | 2.055 | 1 | 0.619 | 1.09 | 0.97 |
| Zr10–F8 | 2.055 | 1 | 0.618 | 1.09 | 0.97 |
| Zr5–F20 | 2.059 | 1 | 0.613 | 1.09 | 0.97 |
| Zr5–F8 | 2.061 | 1 | 0.607 | 1.09 | 0.97 |
| Zr7–F24 | 2.061 | 1 | 0.622 | 1.09 | 0.97 |
| Zr2–F24 | 2.063 | 1 | 0.619 | 1.09 | 0.97 |
| Zr7–F14 | 2.066 | 1 | 0.609 | 1.09 | 0.97 |
| Zr2–F14 | 2.067 | 1 | 0.607 | 1.10 | 0.97 |
| Zr7–F22 | 2.067 | 1 | 0.604 | 1.10 | 0.97 |
| Zr3–F7 | 2.070 | 1 | 0.625 | 1.08 | 0.99 |
| Zr8–F19 | 2.071 | 1 | 0.622 | 1.08 | 0.99 |
| Zr2–F10 | 2.072 | 1 | 0.595 | 1.10 | 0.97 |
| Zr3–F6 | 2.086 | 1 | 0.567 | 1.11 | 0.98 |
| Zr8–F6 | 2.086 | 1 | 0.566 | 1.11 | 0.98 |
| Zr4–F5 | 2.089 | 1 | 0.569 | 1.11 | 0.98 |
| Zr9–F12 | 2.090 | 1 | 0.568 | 1.11 | 0.98 |
| Zr3–F4 | 2.091 | 1 | 0.571 | 1.11 | 0.98 |
| Zr8–F16 | 2.099 | 1 | 0.559 | 1.11 | 0.99 |
| Zr4–F4 | 2.104 | 1 | 0.547 | 1.12 | 0.99 |
| Zr9–F16 | 2.104 | 1 | 0.549 | 1.12 | 0.99 |
| Zr7–F12 | 2.110 | 1 | 0.540 | 1.10 | 1.01 |
| Zr2–F5 | 2.111 | 1 | 0.537 | 1.10 | 1.01 |
| Zr3–F11 | 2.116 | 1 | 0.545 | 1.10 | 1.02 |
| Zr8–F11 | 2.119 | 1 | 0.540 | 1.10 | 1.02 |
| Zr3–F18 | 2.129 | 1 | 0.527 | 1.11 | 1.02 |
| Zr3–F10 | 2.129 | 1 | 0.512 | 1.11 | 1.02 |
| Zr8–F18 | 2.131 | 1 | 0.524 | 1.11 | 1.02 |
| Zr8–F22 | 2.132 | 1 | 0.507 | 1.11 | 1.02 |
| Zr4–F9 | 2.155 | 1 | 0.502 | 1.12 | 1.03 |
| Zr9–F9 | 2.155 | 1 | 0.502 | 1.12 | 1.03 |
| Zr7–F17 | 2.156 | 1 | 0.480 | 1.12 | 1.03 |
| Zr2–F23 | 2.157 | 1 | 0.480 | 1.12 | 1.04 |
| Zr9–F2 | 2.161 | 1 | 0.495 | 1.12 | 1.04 |
| Zr4–F2 | 2.165 | 1 | 0.491 | 1.13 | 1.04 |
| Zr9–F21 | 2.182 | 1 | 0.454 | 1.13 | 1.05 |
| Zr4–F21 | 2.185 | 1 | 0.450 | 1.14 | 1.05 |
| Zr5–F17 | 2.185 | 1 | 0.438 | 1.14 | 1.05 |
| Zr10–F23 | 2.204 | 1 | 0.418 | 1.15 | 1.06 |
| Zr2–F19 | 2.226 | 1 | 0.409 | 1.16 | 1.07 |
| Zr7–F7 | 2.232 | 1 | 0.403 | 1.16 | 1.07 |
| Zr3–F17 | 2.254 | 1 | 0.367 | 1.17 | 1.08 |
| Zr6–F15 | 2.254 | 1 | 0.373 | 1.17 | 1.08 |
| Zr8–F23 | 2.255 | 1 | 0.367 | 1.17 | 1.08 |
| Zr1–F3 | 2.258 | 1 | 0.368 | 1.17 | 1.08 |
| Zr5–F1 | 2.358 | 1 | 0.296 | 1.23 | 1.13 |
| Zr10–F13 | 2.409 | 1 | 0.261 | 1.25 | 1.16 |
| Zr5–Po6 | 2.942 | 1 | 0.355 | 1.35 | 1.59 |
| Zr10–Po2 | 2.957 | 1 | 0.349 | 1.36 | 1.60 |
| Zr1–Po3 | 2.994 | 1 | 0.324 | 1.38 | 1.62 |
| Zr6–Po3 | 2.999 | 1 | 0.321 | 1.38 | 1.62 |
| Zr1–Po7 | 3.006 | 1 | 0.317 | 1.38 | 1.62 |
| Zr6–Po7 | 3.025 | 1 | 0.308 | 1.39 | 1.63 |
| Zr5–Po3 | 3.028 | 1 | 0.315 | 1.39 | 1.64 |
| Zr1–Po6 | 3.038 | 1 | 0.292 | 1.40 | 1.64 |
| Zr6–Po6 | 3.039 | 1 | 0.291 | 1.40 | 1.64 |
| Zr10–Po7 | 3.046 | 1 | 0.303 | 1.40 | 1.64 |
| Zr1–Po2 | 3.062 | 1 | 0.280 | 1.41 | 1.65 |
| Zr6–Po8 | 3.072 | 1 | 0.271 | 1.41 | 1.66 |
| Zr6–Po2 | 3.075 | 1 | 0.274 | 1.41 | 1.66 |
| Zr1–Po8 | 3.077 | 1 | 0.269 | 1.42 | 1.66 |
| Zr4–Po4 | 3.106 | 1 | 0.266 | 1.40 | 1.71 |
| Zr9–Po4 | 3.107 | 1 | 0.265 | 1.40 | 1.71 |
| Zr1–Po4 | 3.153 | 1 | 0.228 | 1.42 | 1.73 |
| Zr6–Po4 | 3.165 | 1 | 0.223 | 1.42 | 1.74 |
| Zr2–Po5 | 3.167 | 1 | 0.260 | 1.43 | 1.74 |
| Zr7–Po5 | 3.172 | 1 | 0.257 | 1.43 | 1.74 |
| Zr5–Po1 | 3.183 | 1 | 0.232 | 1.43 | 1.75 |
| Zr10–Po1 | 3.183 | 1 | 0.232 | 1.43 | 1.75 |
| Zr2–Po1 | 3.230 | 1 | 0.220 | 1.45 | 1.78 |
| Zr7–Po1 | 3.241 | 1 | 0.215 | 1.46 | 1.78 |
| Zr4–Po8 | 3.385 | 1 | 0.160 | 1.49 | 1.90 |
| Zr9–Po8 | 3.388 | 1 | 0.160 | 1.49 | 1.90 |
| Zr10–Po5 | 3.464 | 1 | 0.141 | 1.52 | 1.94 |
| Zr5–Po5 | 3.488 | 1 | 0.134 | 1.50 | 1.99 |
| Zr1–Zr6 | 3.775 | 1 | 0.099 | 1.89 | 1.89 |
| Zr1–Zr6 | 3.949 | 1 | 0.089 | 1.97 | 1.97 |

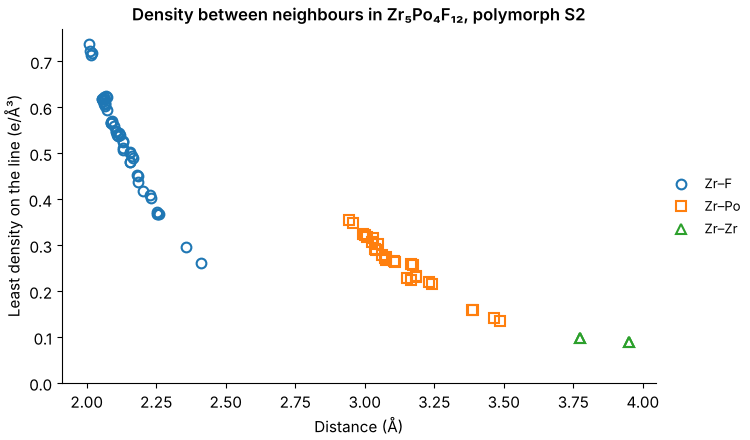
The least electron density on the straight line between each pair of neighbours, against their distance.

This is the density in e/Å³ along the densest contact of each pair of elements, against the share of the way from the first atom to the second.

| Share | Zr–F, 2.01 Å | Zr–Po, 2.94 Å | Zr–Zr, 3.78 Å |
| --- | --- | --- | --- |
| 0.15 | 42.2 | 7.85 | 4.23 |
| 0.20 | 11 | 4.05 | 1.78 |
| 0.25 | 5.62 | 2.17 | 0.628 |
| 0.30 | 3.75 | 1.08 | 0.244 |
| 0.35 | 2.42 | 0.591 | 0.135 |
| 0.40 | 1.51 | 0.407 | 0.106 |
| 0.45 | 0.994 | 0.356 | 0.0999 |
| 0.50 | 0.765 | 0.37 | 0.099 |
| 0.55 | 0.761 | 0.428 | 0.1 |
| 0.60 | 0.958 | 0.543 | 0.107 |
| 0.65 | 1.41 | 0.767 | 0.136 |
| 0.70 | 2.23 | 1.3 | 0.245 |
| 0.75 | 3.63 | 2.87 | 0.632 |
| 0.80 | 5.96 | 7.88 | 1.78 |
| 0.85 | 9.34 | 21.2 | 4.24 |

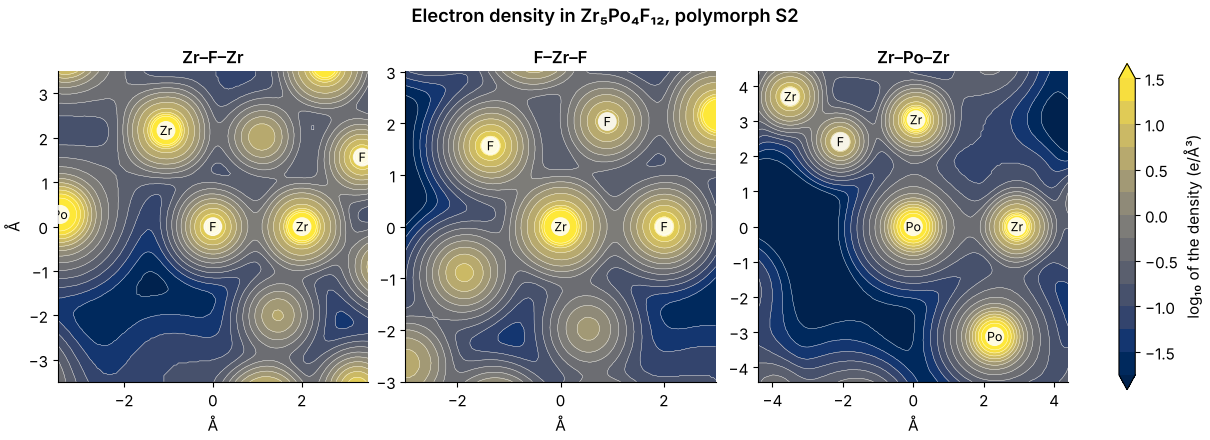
The density of all electrons in planes through Zr–F–Zr, F–Zr–F and Zr–Po–Zr, with contours a quarter of a decade apart. Atoms within 0.35 Å of a plane are labelled.

The electron localisation function, ELF, is near 1 where electrons pair, 0.5 in a uniform gas, and near 0 between closed shells. It was found from the smooth valence orbitals on a grid of 48×54×90 points, so it is only qualitative near a nucleus, and means nothing inside the cores. These are its values along the same lines.

| Share | Zr–F | Zr–Po | Zr–Zr |
| --- | --- | --- | --- |
| 0.25 | 0.86 | 0.83 | 0.35 |
| 0.30 | 0.87 | 0.64 | 0.08 |
| 0.35 | 0.80 | 0.40 | 0.04 |
| 0.40 | 0.60 | 0.35 | 0.08 |
| 0.45 | 0.36 | 0.47 | 0.14 |
| 0.50 | 0.21 | 0.65 | 0.18 |
| 0.55 | 0.26 | 0.67 | 0.14 |
| 0.60 | 0.47 | 0.59 | 0.08 |
| 0.65 | 0.70 | 0.54 | 0.05 |
| 0.70 | 0.81 | 0.51 | 0.09 |
| 0.75 | 0.81 | 0.35 | 0.35 |

| Pair | Mean ELF where the density is least |
| --- | --- |
| Zr–F | 0.15 |
| Zr–Po | 0.45 |
| Zr–Zr | 0.17 |

Its maxima above 0.6 that lie over 0.45 Å from every nucleus mark bonding pairs, lone pairs, or the closed outer shell of an anion or a cation. One this close to a heavy atom can lie inside its core. In a void with almost no density the function is unreliable. Those over 0.5 Å beyond the nearest atom's covalent radius aren't listed. This is the highest beside each site.

| Nearest site | ELF | Fractional position | Distance (Å) | Next nearest | Its distance (Å) |
| --- | --- | --- | --- | --- | --- |
| Zr10 | 0.90 | 0.833 0.019 0.067 | 0.64 | F23 | 1.76 |
| Zr5 | 0.90 | 0.354 0.019 0.067 | 0.60 | F17 | 1.80 |
| Zr4 | 0.89 | 0.833 0.704 0.533 | 0.58 | F21 | 1.90 |
| Zr8 | 0.89 | 0.979 0.278 0.311 | 0.60 | F16 | 1.68 |
| Zr3 | 0.89 | 0.583 0.278 0.311 | 0.60 | F4 | 1.69 |
| Zr9 | 0.89 | 0.292 0.648 0.478 | 0.58 | F12 | 1.68 |
| Zr2 | 0.89 | 0.812 0.870 0.256 | 0.60 | F23 | 1.62 |
| Zr6 | 0.89 | 0.479 0.870 0.744 | 0.60 | F15 | 1.87 |
| Zr7 | 0.89 | 0.312 0.870 0.256 | 0.61 | F17 | 1.61 |
| Zr1 | 0.89 | 0.896 0.870 0.744 | 0.57 | F3 | 1.85 |
| F2 | 0.86 | 0.479 0.519 0.600 | 0.54 | F3 | 2.36 |
| Po4 | 0.86 | 0.812 0.222 0.644 | 1.77 | Po7 | 3.47 |
| F18 | 0.86 | 0.896 0.500 0.322 | 0.56 | Zr8 | 2.47 |
| F9 | 0.86 | 0.521 0.704 0.411 | 0.55 | F14 | 2.00 |
| F20 | 0.86 | 0.646 0.130 0.044 | 0.54 | F13 | 2.26 |
| F7 | 0.86 | 0.458 0.093 0.389 | 0.56 | F4 | 2.41 |
| F11 | 0.86 | 0.646 0.056 0.222 | 0.54 | F14 | 2.30 |
| F14 | 0.86 | 0.583 0.889 0.344 | 0.55 | Zr7 | 2.23 |
| F19 | 0.86 | 0.958 0.093 0.389 | 0.58 | F16 | 2.41 |
| F24 | 0.86 | 0.125 0.944 0.333 | 0.53 | F7 | 2.26 |
| F12 | 0.86 | 0.229 0.815 0.422 | 0.54 | Zr9 | 2.25 |
| F1 | 0.86 | 0.500 0.315 0.122 | 0.52 | Zr3 | 2.26 |
| F13 | 0.86 | 0.021 0.315 0.122 | 0.55 | Zr8 | 2.26 |
| F8 | 0.85 | 0.125 0.111 0.033 | 0.55 | Zr10 | 2.26 |
| F15 | 0.85 | 0.312 0.611 0.667 | 0.55 | Zr9 | 2.22 |
| F21 | 0.85 | 0.938 0.519 0.478 | 0.58 | F4 | 2.26 |
| F5 | 0.85 | 0.917 0.833 0.422 | 0.57 | F24 | 2.28 |
| F3 | 0.85 | 0.875 0.630 0.667 | 0.55 | Zr4 | 2.32 |
| F23 | 0.85 | 0.979 0.019 0.189 | 0.55 | F6 | 2.25 |
| F22 | 0.85 | 0.229 0.519 0.233 | 0.54 | Zr7 | 2.24 |
| F17 | 0.85 | 0.250 0.000 0.189 | 0.51 | Zr7 | 2.26 |
| F10 | 0.85 | 0.521 0.519 0.244 | 0.55 | Zr3 | 2.27 |
| F4 | 0.85 | 0.604 0.370 0.444 | 0.57 | Zr4 | 2.23 |
| F16 | 0.85 | 0.167 0.370 0.422 | 0.52 | Zr8 | 2.20 |
| F6 | 0.84 | 0.229 0.185 0.267 | 0.57 | Zr3 | 2.13 |
| Po8 | 0.76 | 0.312 0.204 0.656 | 1.58 | F2 | 3.16 |
| Po1 | 0.76 | 0.312 0.481 0.022 | 1.48 | Po3 | 3.23 |
| Po5 | 0.74 | 0.792 0.444 0.033 | 1.46 | F1 | 2.91 |
| Po2 | 0.72 | 0.479 0.500 0.789 | 1.47 | Po3 | 3.06 |
| Po6 | 0.72 | 0.000 0.500 0.789 | 1.50 | F3 | 3.00 |
| Po3 | 0.72 | 0.354 0.111 0.967 | 1.43 | Zr5 | 1.64 |
| Po7 | 0.71 | 0.854 0.093 0.956 | 1.42 | Zr10 | 1.64 |

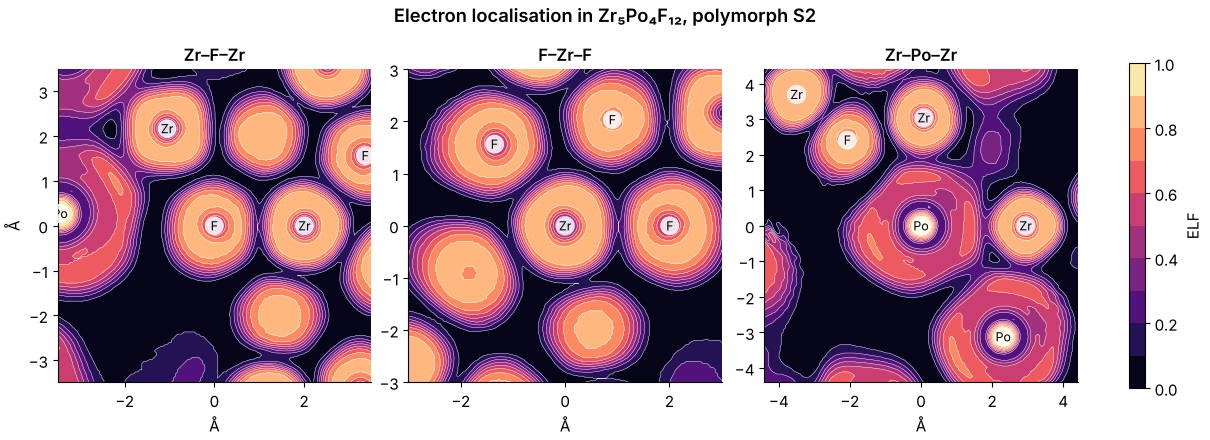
The electron localisation function of the valence electrons in planes through Zr–F–Zr, F–Zr–F and Zr–Po–Zr. Atoms within 0.35 Å of a plane are labelled, and values inside their cores mean nothing. Any specks or ragged edges where the density is low are numerical noise.

VASP averages an electron's electrostatic energy in the smooth density over a small sphere round each nucleus. Between atoms of one element, a lower energy tends to bind the core electrons more tightly. It isn't a core level, which also feels exchange and correlation, and the true shape of the atom's own shells inside its sphere. So calculated core levels can split by more or less. These are VASP's values in eV, with the atoms in order of atomic number.

```
 average (electrostatic) potential at core
       1-120.1419       2-119.7971       3-120.2724       4-120.6902       5-120.5999
       6-121.1282       7-120.2427       8-121.0603       9-119.7131      10-120.7884
      11-120.9240      12-120.6084      13-120.0608      14-120.9414      15-120.2784
      16-120.6425      17-121.5232      18-120.9296      19-120.2457      20-121.0676
      21-119.8855      22-120.8002      23-121.4516      24-120.9430      25-111.1139
      26-113.0134      27-113.4793      28-112.7999      29-112.1617      30-111.1582
      31-113.0332      32-113.4584      33-112.8069      34-112.1986      35 -63.9527
      36 -63.9273      37 -63.8568      38 -64.0978      39 -63.8755      40 -63.9943
      41 -63.8455      42 -63.7699
```

| Site | Energy at the core (eV) | Below the element's mean (eV) | Madelung potential of the Bader charges (V) | Of the nominal charges (V) |
| --- | --- | --- | --- | --- |
| Zr1 | -111.114 | -1.41 | -10.90 | -27.76 |
| Zr2 | -113.013 | +0.49 | -22.09 | -30.64 |
| Zr3 | -113.479 | +0.96 | -26.13 | -32.15 |
| Zr4 | -112.800 | +0.28 | -23.17 | -31.26 |
| Zr5 | -112.162 | -0.36 | -16.20 | -29.39 |
| Zr6 | -111.158 | -1.36 | -10.91 | -27.70 |
| Zr7 | -113.033 | +0.51 | -22.10 | -30.61 |
| Zr8 | -113.458 | +0.94 | -26.15 | -32.21 |
| Zr9 | -112.807 | +0.28 | -23.20 | -31.27 |
| Zr10 | -112.199 | -0.32 | -16.17 | -29.39 |
| Po1 | -63.953 | +0.04 | +6.35 | +12.98 |
| Po2 | -63.927 | +0.01 | +5.93 | +12.72 |
| Po3 | -63.857 | -0.06 | +5.27 | +11.93 |
| Po4 | -64.098 | +0.18 | +6.60 | +15.96 |
| Po5 | -63.876 | -0.04 | +5.52 | +11.81 |
| Po6 | -63.994 | +0.08 | +5.81 | +12.80 |
| Po7 | -63.846 | -0.07 | +5.39 | +11.82 |
| Po8 | -63.770 | -0.15 | +5.30 | +14.49 |
| F1 | -120.142 | -0.47 | +8.92 | +13.99 |
| F2 | -119.797 | -0.82 | +8.83 | +14.94 |
| F3 | -120.272 | -0.34 | +10.19 | +16.51 |
| F4 | -120.690 | +0.08 | +9.32 | +16.99 |
| F5 | -120.600 | -0.01 | +9.47 | +17.37 |
| F6 | -121.128 | +0.51 | +10.25 | +17.74 |
| F7 | -120.243 | -0.37 | +8.63 | +16.00 |
| F8 | -121.060 | +0.45 | +11.82 | +19.27 |
| F9 | -119.713 | -0.90 | +9.21 | +17.11 |
| F10 | -120.788 | +0.17 | +10.45 | +17.06 |
| F11 | -120.924 | +0.31 | +11.98 | +20.21 |
| F12 | -120.608 | -0.01 | +9.47 | +17.35 |
| F13 | -120.061 | -0.55 | +8.73 | +13.71 |
| F14 | -120.941 | +0.33 | +10.41 | +18.82 |
| F15 | -120.278 | -0.34 | +10.21 | +16.53 |
| F16 | -120.642 | +0.03 | +9.27 | +16.92 |
| F17 | -121.523 | +0.91 | +13.23 | +22.28 |
| F18 | -120.930 | +0.32 | +10.95 | +18.27 |
| F19 | -120.246 | -0.37 | +8.64 | +16.04 |
| F20 | -121.068 | +0.45 | +12.09 | +19.22 |
| F21 | -119.885 | -0.73 | +9.16 | +16.02 |
| F22 | -120.800 | +0.19 | +10.46 | +17.07 |
| F23 | -121.452 | +0.84 | +13.12 | +22.07 |
| F24 | -120.943 | +0.33 | +10.31 | +18.78 |

The Madelung potentials are Ewald sums over point charges at the other nuclei. A higher one binds electrons more tightly, but it leaves out the atom's own charge and the shapes of its neighbours, so it need not follow small shifts. Their energy, E = ½ Σ qV, is -8.50 eV per atom with the Bader charges and -21.89 with the nominal ones.
